# The orderings of K8MnZn2Co2Cu2PtF24 on framework F1

The nominal charges in K8MnZn2Co2Cu2PtF24 are K +1, Mn +2, Zn +2, Co +2, Cu +2, Pt +2 and F -1. This lists ways in which its elements can be arranged on one framework, each relaxed, atoms and cell together. These energies come from a learned interatomic potential, not from DFT, and are for static structures at zero pressure.

Framework F1 was taken from state S1. In its cell of 40 atoms, Mn, Co, Cu, Zn and Pt share sites, which gives 5040 arrangements. With the shared sites taken as alike it has space group Imma, and 8 symmetry operations map the cell on itself. Symmetry leaves 636 distinct ones, and all were relaxed.

The mean cell, in Å and degrees: a 5.777, b 9.994, c 10.044, α 100.0, β 106.4, γ 90.3
Its other atoms, in fractional coordinates:
K 0.690 0.165 0.675
K 0.062 0.287 0.426
K 0.937 0.912 0.177
K 0.304 0.039 0.925
K 0.180 0.666 0.676
K 0.569 0.788 0.425
K 0.443 0.412 0.178
K 0.811 0.540 0.925
F 0.453 0.909 0.664
F 0.054 0.789 0.419
F 0.050 0.291 0.921
F 0.206 0.164 0.681
F 0.808 0.046 0.432
F 0.453 0.413 0.682
F 0.720 0.654 0.167
F 0.293 0.545 0.920
F 0.306 0.041 0.418
F 0.454 0.906 0.182
F 0.026 0.796 0.937
F 0.694 0.160 0.180
F 0.944 0.410 0.667
F 0.548 0.292 0.421
F 0.519 0.794 0.918
F 0.695 0.663 0.682
F 0.299 0.543 0.438
F 0.957 0.913 0.682
F 0.193 0.151 0.166
F 0.787 0.043 0.917
F 0.793 0.542 0.423
F 0.960 0.406 0.186
F 0.555 0.300 0.937
F 0.225 0.656 0.183
The shared sites:
1 0.874 0.225 0.051
2 0.250 0.353 0.801
3 0.622 0.477 0.552
4 0.742 0.852 0.801
5 0.007 0.598 0.302
6 0.129 0.977 0.550
7 0.500 0.100 0.299
8 0.374 0.726 0.052

Each line gives the elements on the shared sites in that order, the space group before relaxing if it isn't P1, the number of arrangements that symmetry makes the same as this one, the relaxed volume in Å³/atom, and the energy in meV per atom above the lowest state of K8MnZn2Co2Cu2PtF24 that the search found. These are the 100 lowest of the 636, in no order.

Co Zn Zn Mn Cu Cu Pt Co, ×8, 13.62, +13.0
Co Mn Cu Cu Zn Co Zn Pt, ×8, 13.71, +5.2
Co Mn Co Zn Cu Cu Zn Pt, ×8, 13.71, +4.6
Co Zn Co Cu Cu Mn Zn Pt, ×8, 13.71, +1.8
Cu Mn Co Cu Zn Co Zn Pt, ×8, 13.77, +1.8
Cu Pt Cu Zn Mn Zn Co Co, ×8, 13.59, +12.6
Zn Co Mn Cu Cu Co Zn Pt, ×8, 13.70, +1.8
Pt Co Zn Cu Zn Cu Co Mn, ×8, 13.62, +12.9
Zn Co Mn Zn Cu Cu Co Pt, ×8, 13.62, +13.1
Cu Cu Zn Zn Co Pt Mn Co, ×8, 13.61, +13.3
Co Mn Co Zn Cu Zn Cu Pt, ×8, 13.74, +4.6
Pt Co Zn Co Cu Zn Mn Cu, ×8, 13.63, +12.3
Co Pt Zn Mn Cu Zn Co Cu, ×8, 13.63, +13.0
Cu Pt Cu Zn Mn Co Zn Co, ×8, 13.59, +12.7
Zn Pt Co Mn Zn Cu Cu Co, ×8, 13.63, +12.8
Cu Pt Co Zn Cu Zn Mn Co, ×8, 13.61, +13.2
Zn Cu Mn Zn Cu Co Co Pt, ×8, 13.70, +5.9
Cu Mn Co Zn Pt Co Cu Zn, ×8, 13.62, +12.9
Pt Zn Zn Cu Co Cu Co Mn, ×8, 13.62, +12.9
Co Zn Co Zn Cu Mn Cu Pt, ×8, 13.71, +5.0
Co Mn Co Cu Cu Zn Zn Pt, ×8, 13.72, +0.9
Cu Cu Zn Co Pt Zn Co Mn, ×8, 13.62, +12.2
Cu Zn Mn Zn Cu Co Co Pt, ×8, 13.76, +2.9
Cu Co Mn Zn Pt Co Cu Zn, ×8, 13.62, +12.4
Cu Co Pt Zn Cu Zn Co Mn, ×8, 13.61, +13.2
Pt Co Zn Cu Co Zn Mn Cu, ×8, 13.63, +12.4
Co Zn Zn Cu Mn Co Pt Cu, ×8, 13.63, +12.9
Cu Zn Zn Pt Co Co Cu Mn, ×8, 13.61, +12.1
Zn Co Pt Cu Mn Zn Cu Co, ×8, 13.61, +13.2
Mn Zn Co Cu Zn Cu Co Pt, ×8, 13.75, +2.7
Cu Zn Pt Co Mn Zn Cu Co, ×8, 13.62, +12.2
Mn Co Co Cu Cu Zn Zn Pt, ×8, 13.72, 0.0
Co Co Mn Cu Cu Zn Zn Pt, ×8, 13.71, +1.7
Co Pt Co Zn Zn Cu Cu Mn, ×8, 13.64, +12.9
Cu Pt Cu Co Zn Zn Mn Co, ×8, 13.59, +12.7
Cu Co Mn Cu Zn Co Zn Pt, ×8, 13.77, +2.2
Zn Cu Zn Pt Co Cu Mn Co, ×8, 13.61, +12.6
Mn Zn Co Cu Zn Co Cu Pt, ×8, 13.71, +4.4
Co Co Mn Zn Cu Cu Zn Pt, ×8, 13.74, +6.1
Cu Co Mn Pt Zn Co Cu Zn, ×8, 13.63, +12.7
Mn Cu Co Zn Cu Zn Co Pt, ×8, 13.71, +4.3
Mn Co Co Zn Cu Cu Zn Pt, ×8, 13.73, +5.1
Zn Co Zn Pt Mn Cu Co Cu, ×8, 13.59, +13.0
Zn Pt Co Co Zn Cu Cu Mn, ×8, 13.64, +12.6
Co Co Mn Zn Cu Zn Cu Pt, ×8, 13.59, +13.2
Cu Co Pt Zn Co Zn Cu Mn, ×8, 13.62, +11.9
Co Cu Mn Cu Co Zn Zn Pt, ×8, 13.70, +5.1
Mn Co Co Zn Cu Zn Cu Pt, ×8, 13.72, +4.1
Cu Zn Mn Zn Co Co Cu Pt, ×8, 13.63, +12.1
Co Pt Zn Zn Mn Cu Cu Co, ×8, 13.62, +12.1
Co Mn Co Cu Zn Cu Zn Pt, ×8, 13.76, +2.3
Co Mn Cu Zn Cu Co Zn Pt, ×8, 13.74, +3.3
Cu Zn Co Zn Pt Co Cu Mn, ×8, 13.63, +12.3
Cu Zn Zn Pt Mn Co Cu Co, ×8, 13.62, +11.9
Zn Co Pt Zn Cu Cu Co Mn, ×8, 13.61, +12.5
Co Zn Mn Co Cu Cu Zn Pt, ×8, 13.62, +12.6
Zn Pt Zn Co Co Cu Cu Mn, ×8, 13.64, +12.7
Cu Mn Co Zn Cu Co Zn Pt, ×8, 13.76, +2.1
Zn Pt Cu Co Mn Zn Cu Co, ×8, 13.62, +12.5
Co Mn Co Cu Zn Zn Cu Pt, ×8, 13.73, +4.6
Cu Zn Zn Mn Co Cu Pt Co, ×8, 13.59, +12.6
Cu Zn Pt Co Co Zn Cu Mn, ×8, 13.63, +11.8
Cu Pt Co Cu Zn Zn Mn Co, ×8, 13.62, +13.2
Co Co Cu Cu Zn Mn Zn Pt, ×8, 13.73, +6.1
Co Mn Co Zn Zn Cu Cu Pt, ×8, 13.64, +12.7
Co Mn Co Zn Pt Cu Cu Zn, ×8, 13.62, +11.9
Zn Co Zn Mn Pt Cu Cu Co, ×8, 13.62, +13.0
Cu Zn Mn Co Zn Co Cu Pt, ×8, 13.63, +12.2
Co Zn Co Cu Zn Mn Cu Pt, ×8, 13.70, +5.7
Cu Zn Co Pt Zn Co Cu Mn, ×8, 13.62, +12.4
Zn Co Pt Zn Cu Co Cu Mn, ×8, 13.59, +13.2
Co Pt Zn Zn Co Cu Cu Mn, ×8, 13.64, +12.8
Cu Pt Cu Zn Co Zn Mn Co, ×8, 13.59, +12.7
Zn Co Mn Cu Zn Co Cu Pt, ×8, 13.72, +4.7
Pt Zn Cu Co Cu Zn Co Mn, ×8, 13.63, +12.8
Co Pt Cu Zn Mn Zn Cu Co, ×8, 13.61, +13.0
Zn Mn Pt Co Zn Cu Cu Co, ×8, 13.63, +12.4
Cu Co Pt Zn Mn Zn Cu Co, ×8, 13.62, +12.1
Pt Co Zn Cu Cu Zn Mn Co, ×8, 13.60, +13.3
Zn Pt Zn Mn Co Cu Cu Co, ×8, 13.64, +13.1
Cu Zn Mn Cu Zn Co Co Pt, ×8, 13.78, +2.4
Cu Cu Mn Zn Co Co Zn Pt, ×8, 13.62, +13.0
Mn Zn Co Cu Cu Co Zn Pt, P-1, ×4, 13.72, +0.2
Co Co Mn Zn Pt Cu Cu Zn, ×8, 13.63, +12.2
Zn Co Pt Co Cu Cu Zn Mn, ×8, 13.62, +13.0
Zn Cu Pt Co Cu Zn Co Mn, ×8, 13.58, +12.7
Cu Co Mn Zn Cu Zn Co Pt, ×8, 13.77, +3.0
Mn Zn Co Zn Cu Co Cu Pt, ×8, 13.73, +4.3
Pt Zn Zn Cu Mn Cu Co Co, ×8, 13.64, +12.7
Cu Co Mn Zn Cu Co Zn Pt, ×8, 13.77, +2.9
Cu Zn Zn Cu Co Pt Co Mn, ×8, 13.61, +13.0
Cu Co Pt Mn Zn Zn Cu Co, ×8, 13.64, +12.7
Mn Co Co Cu Zn Cu Zn Pt, ×8, 13.75, +2.6
Co Co Pt Zn Cu Zn Cu Mn, ×8, 13.58, +13.2
Co Zn Mn Cu Cu Zn Co Pt, ×8, 13.71, +1.8
Mn Co Co Cu Zn Zn Cu Pt, ×8, 13.71, +4.3
Zn Pt Cu Zn Mn Co Cu Co, ×8, 13.61, +12.4
Co Co Mn Cu Zn Zn Cu Pt, ×8, 13.72, +4.4
Co Cu Pt Zn Cu Zn Co Mn, ×8, 13.58, +12.7
Pt Zn Cu Mn Cu Zn Co Co, ×8, 13.63, +12.6

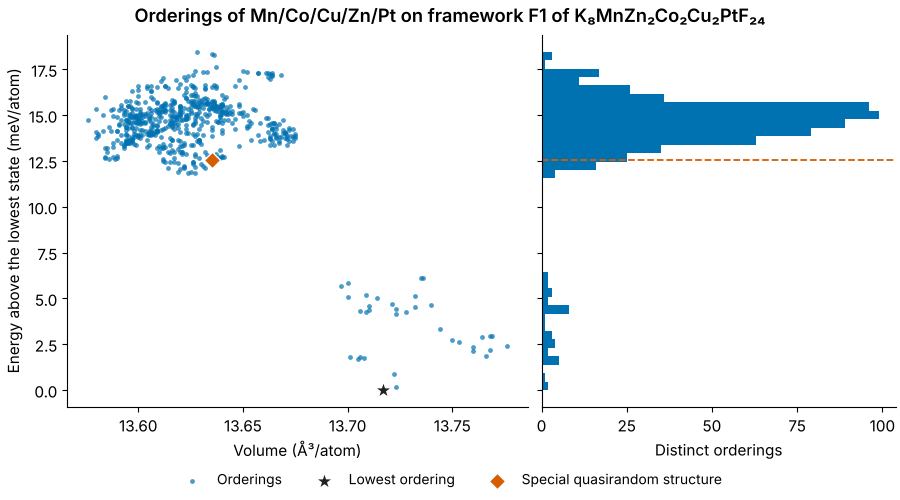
The 636 distinct orderings of Mn/Co/Cu/Zn/Pt in the 40-atom cell of framework F1 lie from 0.0 to +18.5 meV/atom once relaxed. The special quasirandom structure lies at +12.6. The mean over all arrangements is +14.1.
